# The search for the structures of Na3Hg2HN6O19

The nominal charges in Na3Hg2HN6O19 are Na +1, Hg +2, H +1, N +5 and O -2. A search relaxed 36510 starts, in cells of up to 62 atoms, and found 4341 distinct states, numbered from the lowest. These energies come from a learned interatomic potential, not from DFT, and are for static structures at zero pressure. They are in meV per atom above the lowest state. A structure is given by its space group, its conventional cell in Å and degrees, and one atom of each site, with its Wyckoff position and fractional coordinates. Wave vectors and meshes refer to the primitive cell that was calculated, which isn't always the one printed. An atom's neighbours are those within 1.2 times the distance of its nearest, with each distance scaled by the two atoms' covalent radii, and any within the sum of those radii.

## The course of the search

Of the states, 27 lie within 5 meV/atom of the lowest, 121 within 10, 810 within 25, 1835 within 50 and 3216 within 100. After the first search, 3 more lineages each began from starts of their own, and then all were merged. Before the merger the first search ended at +12.2 meV/atom, and the others at +3.6, +11.5 and +14.5. No start reached the lowest state directly: it came from changing or reordering another, so a lower state may well exist. Within 50 meV/atom of it, starts reached 1802 states, 1363 of them only once and 88 twice. By the Chao1 estimate about 10429 more in that range were missed.

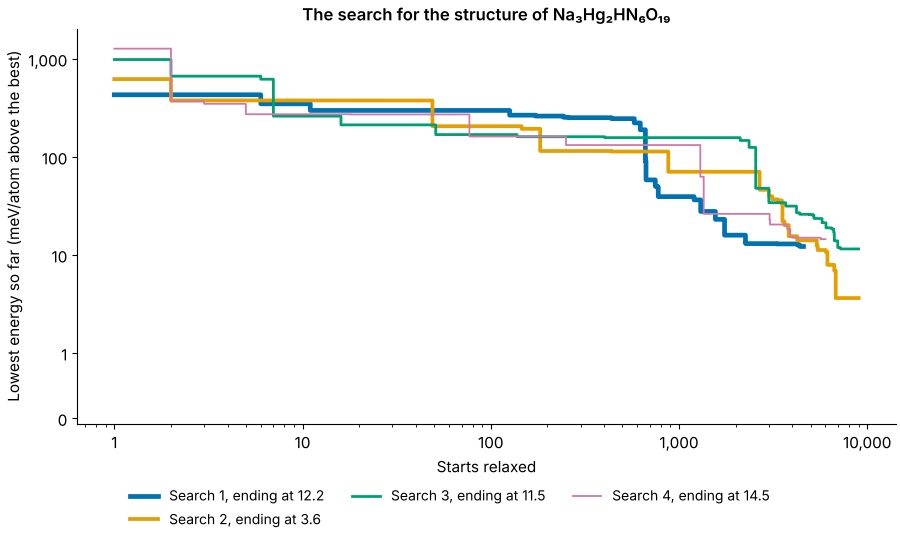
The lowest energy against the number of starts in 4 independent searches, which ended at 12.2, 3.6, 11.5 and 14.5 meV/atom above the lowest state. They were then merged, and 7,920 more starts, not shown, lowered it by 2.1 meV/atom. The energy axis is linear up to 1 meV/atom and logarithmic above.

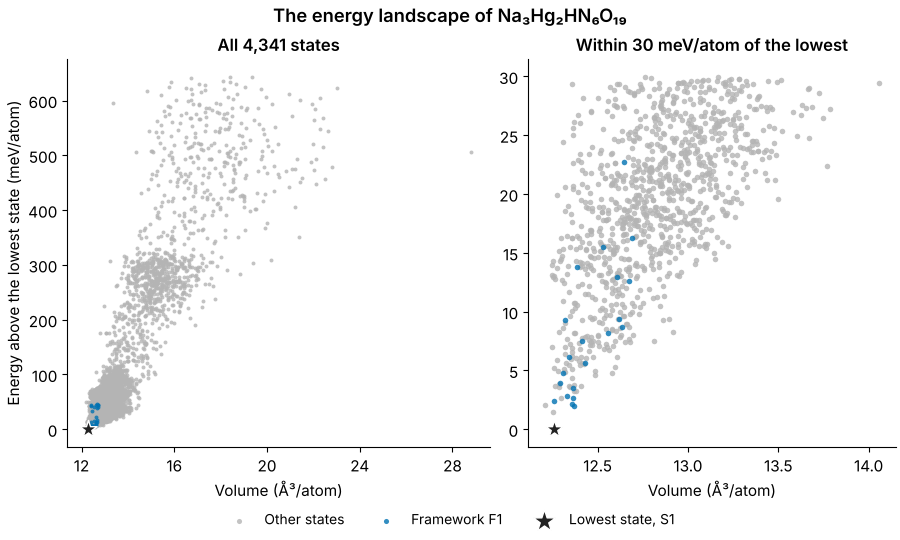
The energy and volume of the 4,341 states that the search relaxed fully, of which 1,041 lie within 30 meV/atom of the lowest. The lowest, S1, has space group P21 and 12.26 Å³/atom. Only the lower starts were followed to the end, so high states are under-counted. A framework's colour marks any state that loosely matches its geometry, in a cell of any size.

## The low-lying structures

S1, with 62 atoms in the cell that was calculated:
P21; a 7.998, b 8.106, c 11.728, α 90.0, β 91.2, γ 90.0
Na 2a 0.205 0.949 0.656
Na 2a 0.920 0.141 0.909
Na 2a 0.145 0.928 0.351
Hg 2a 0.530 0.747 0.892
Hg 2a 0.673 0.008 0.324
H 2a 0.499 0.270 0.329
N 2a 0.895 0.130 0.523
N 2a 0.610 0.339 0.867
N 2a 0.914 0.976 0.128
N 2a 0.155 0.284 0.243
N 2a 0.645 0.721 0.478
N 2a 0.299 0.087 0.902
O 2a 0.084 0.505 0.539
O 2a 0.662 0.747 0.371
O 2a 0.775 0.645 0.767
O 2a 0.337 0.077 0.489
O 2a 0.446 0.049 0.882
O 2a 0.998 0.424 0.950
O 2a 0.034 0.298 0.306
O 2a 0.735 0.681 0.014
O 2a 0.683 0.303 0.779
O 2a 0.776 0.227 0.500
O 2a 0.520 0.925 0.134
O 2a 0.905 0.892 0.219
O 2a 0.835 0.107 0.118
O 2a 0.332 0.788 0.038
O 2a 0.991 0.158 0.604
O 2a 0.612 0.837 0.542
O 2a 0.180 0.038 0.842
O 2a 0.212 0.404 0.189
O 2a 0.589 0.244 0.277
Na has 7 O at 2.32–2.74 Å; Hg has 4 O at 2.10–2.54 Å (uncounted ones from 2.61); H has 1 O at 0.98 Å; N has 3 O at 1.23–1.29 Å.
Volume 12.26 Å³/atom. Energy 0.0 meV/atom.
By those neighbours, the Na polyhedra share corners and edges with one another and form sheets; the Hg polyhedra share corners with one another and form isolated groups; no two H share an anion; no two N share an anion. All the bonds between cations and anions together form a three-dimensional network.

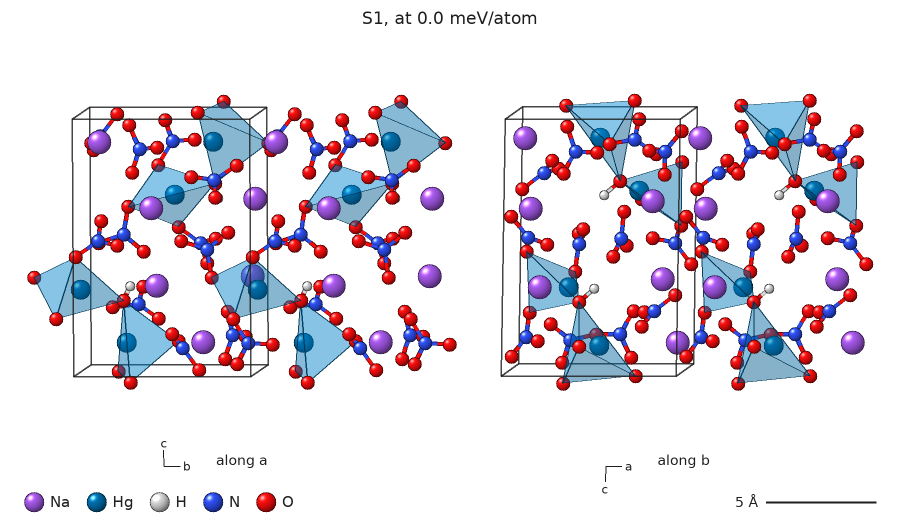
S1, at 0.0 meV/atom, seen along a (left) and along b (right), with its conventional cell outlined. Polyhedra are drawn round Hg, and the bonds of Na are left out.

S2, with 62 atoms in the cell that was calculated:
P1; a 7.922, b 8.129, c 11.802, α 90.5, β 91.5, γ 90.1
Na 0.823 0.135 0.000
Na 0.603 0.928 0.561
Na 0.670 0.646 0.812
Na 0.531 0.951 0.262
Na 0.955 0.453 0.563
Na 0.885 0.430 0.262
Hg 0.206 0.747 0.022
Hg 0.080 0.004 0.585
Hg 0.275 0.241 0.805
Hg 0.389 0.508 0.245
H 0.250 0.270 0.587
H 0.496 0.704 0.110
N 0.847 0.137 0.389
N 0.131 0.333 0.043
N 0.835 0.978 0.780
N 0.359 0.841 0.779
N 0.592 0.287 0.671
N 0.638 0.632 0.432
N 0.113 0.723 0.428
N 0.387 0.228 0.398
N 0.905 0.787 0.160
N 0.446 0.084 0.014
N 0.679 0.484 0.031
N 0.047 0.586 0.816
O 0.657 0.506 0.372
O 0.090 0.747 0.535
O 0.979 0.650 0.153
O 0.410 0.085 0.427
O 0.299 0.046 0.035
O 0.752 0.411 0.955
O 0.710 0.308 0.607
O 0.006 0.679 0.899
O 0.052 0.301 0.129
O 0.968 0.234 0.409
O 0.225 0.924 0.777
O 0.843 0.890 0.690
O 0.912 0.110 0.786
O 0.419 0.794 0.873
O 0.746 0.164 0.309
O 0.264 0.417 0.047
O 0.384 0.256 0.290
O 0.146 0.837 0.366
O 0.567 0.041 0.076
O 0.784 0.803 0.223
O 0.197 0.546 0.804
O 0.655 0.416 0.125
O 0.737 0.664 0.511
O 0.527 0.146 0.680
O 0.933 0.539 0.750
O 0.530 0.404 0.727
O 0.101 0.577 0.395
O 0.515 0.727 0.410
O 0.365 0.343 0.464
O 0.958 0.904 0.101
O 0.629 0.629 0.015
O 0.479 0.171 0.928
O 0.158 0.241 0.636
O 0.395 0.727 0.156
O 0.431 0.803 0.691
O 0.829 0.012 0.449
O 0.749 0.928 0.859
O 0.077 0.278 0.949
Na has 7 or 9 O at 2.32–2.83 Å (uncounted ones from 2.85); Hg has 2 to 6 O at 2.08–2.61 Å (uncounted ones from 2.56); H has 1 O at 0.97–0.99 Å; N has 3 O at 1.22–1.30 Å.
Volume 12.26 Å³/atom. Energy +1.5 meV/atom.
By those neighbours, the Na polyhedra share corners and edges with one another and form sheets; the Hg polyhedra share corners with one another and form isolated groups; no two H share an anion; no two N share an anion. All the bonds between cations and anions together form a three-dimensional network.

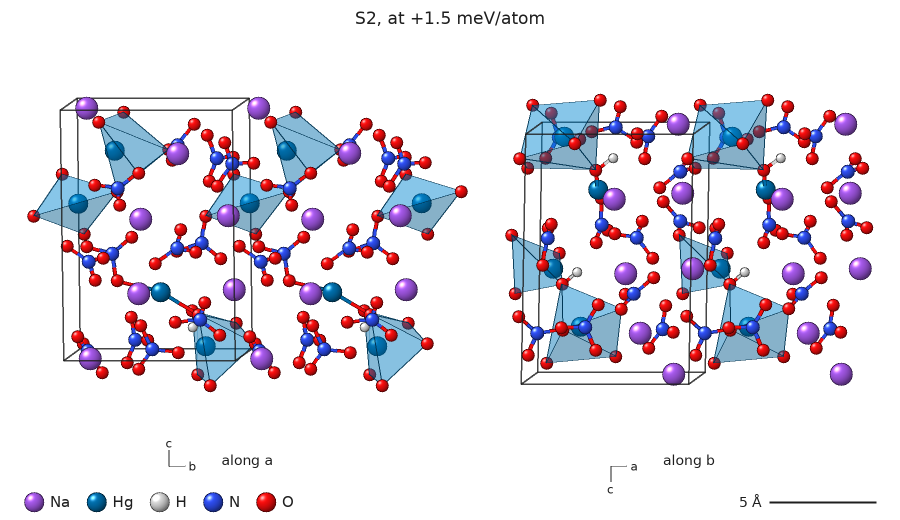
S2, at +1.5 meV/atom, seen along a (left) and along b (right), with its conventional cell outlined. Polyhedra are drawn round Hg where four to nine neighbours enclose it, and the bonds of Na are left out.

S3, with 62 atoms in the cell that was calculated:
P1; a 7.945, b 7.950, c 12.150, α 91.2, β 91.3, γ 90.2
Na 0.063 0.813 0.340
Na 0.056 0.853 0.653
Na 0.344 0.899 0.913
Na 0.566 0.140 0.350
Na 0.245 0.481 0.113
Na 0.757 0.506 0.892
Hg 0.851 0.080 0.088
Hg 0.566 0.181 0.677
Hg 0.992 0.344 0.662
Hg 0.497 0.650 0.331
H 0.706 0.474 0.651
H 0.225 0.514 0.339
N 0.881 0.107 0.467
N 0.675 0.390 0.142
N 0.998 0.089 0.866
N 0.150 0.598 0.861
N 0.717 0.833 0.747
N 0.379 0.910 0.538
N 0.283 0.352 0.526
N 0.784 0.649 0.475
N 0.224 0.176 0.244
N 0.916 0.724 0.102
N 0.508 0.907 0.128
N 0.414 0.286 0.899
O 0.502 0.934 0.480
O 0.254 0.346 0.630
O 0.360 0.252 0.231
O 0.931 0.667 0.507
O 0.960 0.588 0.138
O 0.562 0.985 0.047
O 0.747 0.945 0.676
O 0.336 0.277 0.985
O 0.707 0.325 0.232
O 0.787 0.231 0.486
O 0.058 0.469 0.853
O 0.072 0.092 0.776
O 0.859 0.158 0.877
O 0.198 0.650 0.954
O 0.848 0.011 0.388
O 0.591 0.518 0.132
O 0.754 0.670 0.371
O 0.169 0.384 0.461
O 0.959 0.858 0.159
O 0.221 0.055 0.307
O 0.472 0.420 0.866
O 0.594 0.910 0.217
O 0.355 0.003 0.623
O 0.833 0.732 0.768
O 0.434 0.151 0.842
O 0.580 0.824 0.791
O 0.430 0.325 0.499
O 0.276 0.796 0.517
O 0.666 0.613 0.534
O 0.095 0.227 0.194
O 0.374 0.830 0.120
O 0.833 0.740 0.016
O 0.742 0.386 0.701
O 0.256 0.606 0.292
O 0.192 0.674 0.778
O 0.007 0.082 0.529
O 0.066 0.014 0.945
O 0.733 0.321 0.054
Na has 6 to 8 O at 2.31–2.76 Å (uncounted ones from 2.85); Hg has 2 to 5 O at 1.99–2.56 Å (uncounted ones from 2.53); H has 1 O at 0.97 Å; N has 3 O at 1.22–1.30 Å.
Volume 12.37 Å³/atom. Energy +2.0 meV/atom.
By those neighbours, the Na polyhedra share corners and edges with one another and form sheets; the Hg polyhedra share corners with one another and form isolated groups; no two H share an anion; no two N share an anion. All the bonds between cations and anions together form a three-dimensional network.

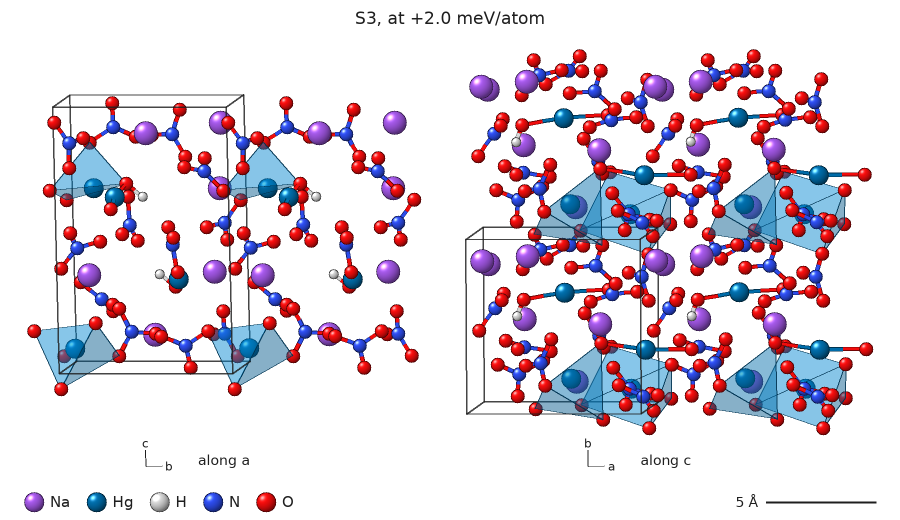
S3, at +2.0 meV/atom, seen along a (left) and along c (right), with its conventional cell outlined. Polyhedra are drawn round Hg where four to nine neighbours enclose it, and the bonds of Na are left out.

S4, with 62 atoms in the cell that was calculated:
P21; a 7.849, b 8.163, c 11.814, α 90.0, β 91.0, γ 90.0
Na 2a 0.074 0.147 0.095
Na 2a 0.776 0.962 0.356
Na 2a 0.863 0.937 0.650
Hg 2a 0.458 0.755 0.111
Hg 2a 0.361 0.008 0.666
H 2a 0.251 0.212 0.793
N 2a 0.104 0.145 0.478
N 2a 0.386 0.344 0.126
N 2a 0.069 0.991 0.878
N 2a 0.843 0.297 0.754
N 2a 0.372 0.737 0.506
N 2a 0.699 0.088 0.103
O 2a 0.911 0.520 0.462
O 2a 0.370 0.762 0.615
O 2a 0.227 0.658 0.238
O 2a 0.648 0.091 0.523
O 2a 0.548 0.053 0.120
O 2a 0.998 0.419 0.043
O 2a 0.963 0.317 0.690
O 2a 0.260 0.671 0.984
O 2a 0.305 0.314 0.213
O 2a 0.227 0.241 0.495
O 2a 0.091 0.917 0.785
O 2a 0.115 0.137 0.890
O 2a 0.479 0.927 0.870
O 2a 0.998 0.175 0.402
O 2a 0.394 0.850 0.441
O 2a 0.815 0.047 0.169
O 2a 0.785 0.412 0.813
O 2a 0.354 0.231 0.748
O 2a 0.668 0.790 0.967
Na has 7 or 8 O at 2.33–2.77 Å; Hg has 2 or 6 O at 2.07–2.53 Å (uncounted ones from 2.59); H has 1 O at 0.99 Å; N has 3 O at 1.21–1.31 Å.
Volume 12.21 Å³/atom. Energy +2.1 meV/atom.
By those neighbours, the Na polyhedra share corners and edges with one another and form sheets; the Hg polyhedra share corners with one another and form isolated groups; no two H share an anion; no two N share an anion. All the bonds between cations and anions together form a three-dimensional network.

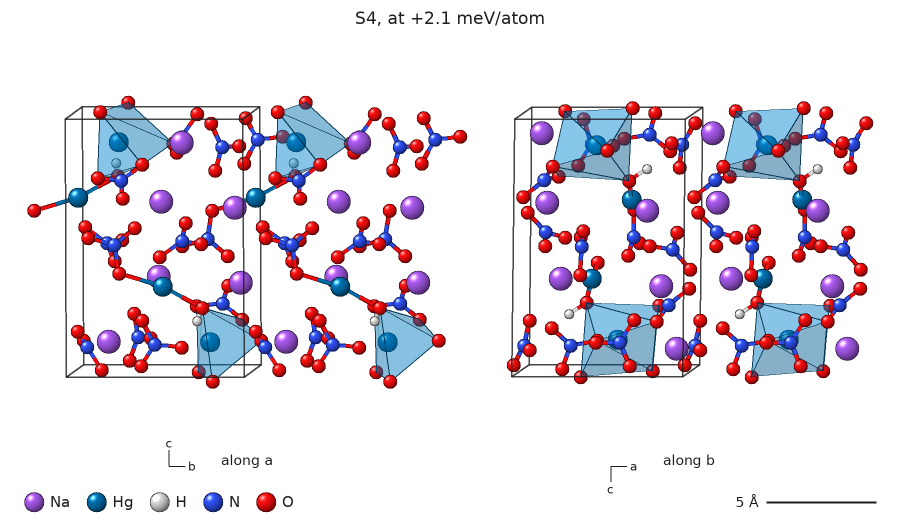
S4, at +2.1 meV/atom, seen along a (left) and along b (right), with its conventional cell outlined. Polyhedra are drawn round Hg where four to nine neighbours enclose it, and the bonds of Na are left out.

S5, with 62 atoms in the cell that was calculated:
P1; a 7.964, b 8.058, c 11.943, α 90.6, β 90.7, γ 90.8
Na 0.600 0.948 0.559
Na 0.656 0.646 0.812
Na 0.543 0.953 0.256
Na 0.935 0.448 0.570
Na 0.274 0.258 0.799
Na 0.883 0.435 0.264
Hg 0.227 0.747 0.016
Hg 0.099 0.022 0.573
Hg 0.826 0.142 0.996
Hg 0.409 0.510 0.237
H 0.234 0.293 0.574
H 0.246 0.773 0.234
N 0.845 0.134 0.378
N 0.136 0.327 0.054
N 0.829 0.988 0.778
N 0.351 0.850 0.781
N 0.580 0.286 0.666
N 0.634 0.643 0.433
N 0.096 0.731 0.430
N 0.393 0.232 0.385
N 0.909 0.786 0.151
N 0.468 0.089 0.018
N 0.660 0.484 0.033
N 0.043 0.591 0.818
O 0.658 0.521 0.368
O 0.081 0.767 0.535
O 0.977 0.646 0.145
O 0.411 0.089 0.419
O 0.330 0.049 0.056
O 0.748 0.429 0.955
O 0.694 0.288 0.596
O 0.011 0.682 0.904
O 0.068 0.302 0.144
O 0.964 0.233 0.401
O 0.222 0.934 0.783
O 0.834 0.914 0.686
O 0.899 0.127 0.792
O 0.413 0.797 0.873
O 0.750 0.164 0.297
O 0.265 0.413 0.044
O 0.410 0.253 0.278
O 0.134 0.841 0.364
O 0.600 0.042 0.073
O 0.783 0.804 0.208
O 0.186 0.540 0.803
O 0.653 0.403 0.123
O 0.726 0.666 0.516
O 0.502 0.152 0.684
O 0.925 0.558 0.753
O 0.538 0.413 0.718
O 0.071 0.584 0.402
O 0.517 0.740 0.412
O 0.360 0.351 0.445
O 0.976 0.905 0.099
O 0.583 0.614 0.022
O 0.487 0.170 0.933
O 0.143 0.257 0.622
O 0.337 0.743 0.184
O 0.423 0.812 0.694
O 0.823 0.007 0.435
O 0.752 0.923 0.858
O 0.073 0.262 0.964
Na has 6 or 7 O at 2.30–2.70 Å; Hg has 2 to 6 O at 2.00–2.60 Å (uncounted ones from 2.51); H has 1 O at 0.97–0.98 Å; N has 3 O at 1.22–1.30 Å.
Volume 12.36 Å³/atom. Energy +2.1 meV/atom.
By those neighbours, the Na polyhedra share corners and edges with one another and form sheets; the Hg polyhedra share corners with one another and form isolated groups; no two H share an anion; no two N share an anion. All the bonds between cations and anions together form a three-dimensional network.

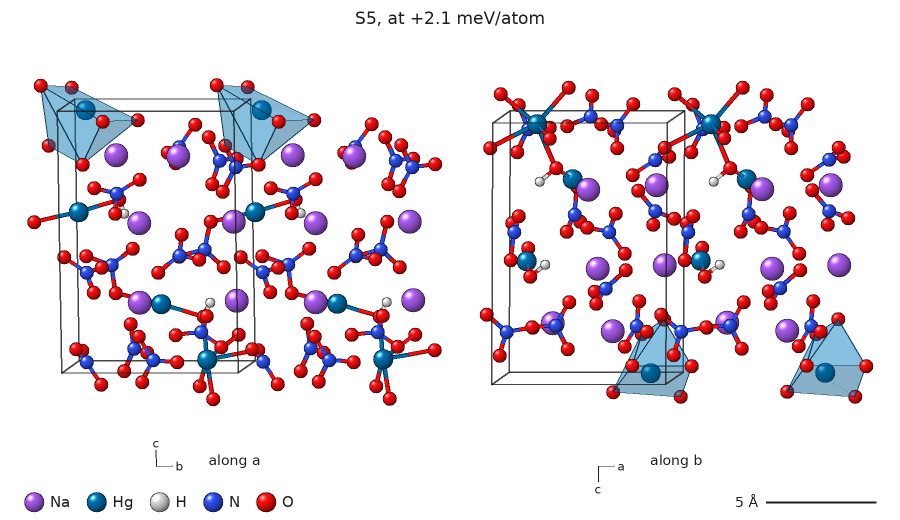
S5, at +2.1 meV/atom, seen along a (left) and along b (right), with its conventional cell outlined. Polyhedra are drawn round Hg where four to nine neighbours enclose it, and the bonds of Na are left out.

S6, with 62 atoms in the cell that was calculated:
P1; a 7.892, b 8.090, c 11.913, α 88.6, β 89.0, γ 89.5
Na 0.750 0.257 0.997
Na 0.167 0.836 0.006
Na 0.936 0.603 0.435
Na 0.657 0.688 0.180
Na 0.445 0.940 0.432
Na 0.454 0.886 0.746
Hg 0.000 0.085 0.410
Hg 0.938 0.572 0.761
Hg 0.267 0.267 0.202
Hg 0.522 0.405 0.757
H 0.272 0.242 0.426
H 0.812 0.275 0.747
N 0.125 0.834 0.624
N 0.350 0.139 0.952
N 0.997 0.837 0.219
N 0.861 0.348 0.239
N 0.294 0.584 0.333
N 0.624 0.639 0.558
N 0.722 0.096 0.569
N 0.226 0.393 0.616
N 0.796 0.917 0.841
N 0.106 0.459 0.995
N 0.508 0.650 0.960
N 0.590 0.045 0.184
O 0.497 0.662 0.620
O 0.742 0.065 0.464
O 0.688 0.025 0.861
O 0.079 0.422 0.587
O 0.051 0.323 0.972
O 0.455 0.747 0.032
O 0.288 0.700 0.399
O 0.688 0.010 0.106
O 0.314 0.062 0.868
O 0.229 0.944 0.602
O 0.946 0.218 0.218
O 0.904 0.839 0.308
O 0.134 0.911 0.216
O 0.812 0.435 0.159
O 0.150 0.742 0.711
O 0.439 0.266 0.947
O 0.256 0.400 0.722
O 0.845 0.138 0.623
O 0.071 0.587 0.938
O 0.752 0.801 0.775
O 0.555 0.197 0.200
O 0.430 0.642 0.868
O 0.655 0.733 0.477
O 0.160 0.501 0.320
O 0.528 0.936 0.246
O 0.425 0.543 0.281
O 0.577 0.082 0.608
O 0.722 0.519 0.579
O 0.341 0.358 0.550
O 0.938 0.918 0.881
O 0.636 0.563 0.977
O 0.201 0.479 0.078
O 0.248 0.152 0.376
O 0.776 0.363 0.797
O 0.828 0.383 0.338
O 0.999 0.813 0.566
O 0.948 0.760 0.138
O 0.295 0.087 0.047
Na has 7 or 8 O at 2.30–2.87 Å (uncounted ones from 2.92); Hg has 2 to 6 O at 2.06–2.57 Å (uncounted ones from 2.49); H has 1 O at 0.97 Å; N has 3 O at 1.23–1.29 Å.
Volume 12.26 Å³/atom. Energy +2.4 meV/atom.
By those neighbours, the Na polyhedra share corners and edges with one another and form a three-dimensional network; the Hg polyhedra share corners with one another and form isolated groups; no two H share an anion; no two N share an anion. All the bonds between cations and anions together form a three-dimensional network.

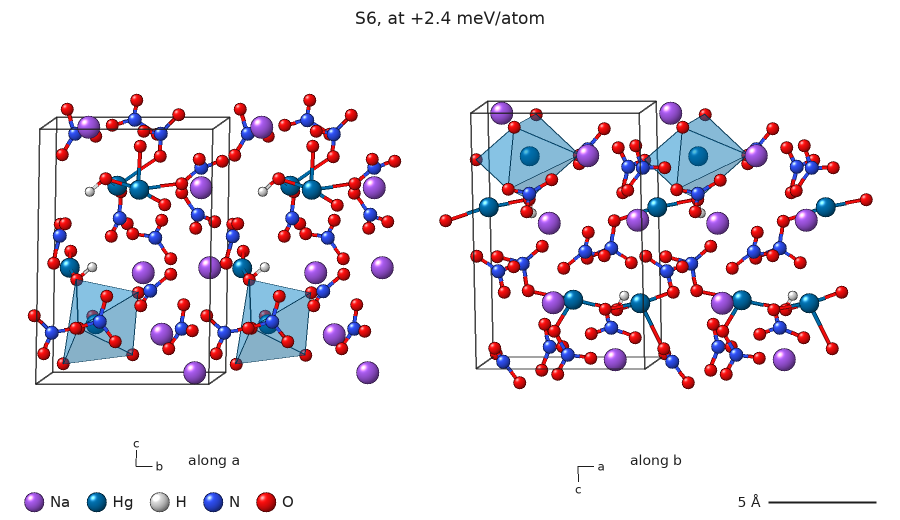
S6, at +2.4 meV/atom, seen along a (left) and along b (right), with its conventional cell outlined. Polyhedra are drawn round Hg where four to nine neighbours enclose it, and the bonds of Na are left out.

S7, with 62 atoms in the cell that was calculated:
P1; a 7.787, b 8.102, c 12.157, α 88.0, β 90.0, γ 89.9
Na 0.761 0.757 0.017
Na 0.170 0.159 0.985
Na 0.942 0.401 0.565
Na 0.671 0.347 0.833
Na 0.260 0.751 0.801
Na 0.442 0.104 0.254
Hg 0.008 0.906 0.577
Hg 0.936 0.427 0.225
Hg 0.435 0.078 0.593
Hg 0.508 0.596 0.240
H 0.305 0.787 0.553
H 0.803 0.717 0.265
N 0.110 0.159 0.371
N 0.357 0.850 0.052
N 0.017 0.157 0.769
N 0.856 0.654 0.767
N 0.292 0.426 0.657
N 0.610 0.345 0.447
N 0.716 0.899 0.435
N 0.216 0.606 0.383
N 0.792 0.080 0.161
N 0.103 0.533 0.008
N 0.516 0.346 0.048
N 0.604 0.973 0.810
O 0.485 0.318 0.388
O 0.742 0.915 0.539
O 0.678 0.976 0.143
O 0.068 0.584 0.417
O 0.050 0.663 0.047
O 0.460 0.264 0.972
O 0.255 0.314 0.589
O 0.688 0.978 0.895
O 0.314 0.915 0.139
O 0.208 0.041 0.390
O 0.949 0.782 0.763
O 0.935 0.153 0.679
O 0.153 0.077 0.782
O 0.808 0.597 0.858
O 0.143 0.253 0.287
O 0.450 0.722 0.055
O 0.241 0.588 0.279
O 0.837 0.863 0.375
O 0.071 0.396 0.060
O 0.755 0.191 0.229
O 0.549 0.843 0.772
O 0.433 0.350 0.138
O 0.643 0.251 0.531
O 0.179 0.530 0.675
O 0.572 0.110 0.757
O 0.434 0.430 0.701
O 0.568 0.922 0.402
O 0.708 0.463 0.428
O 0.338 0.643 0.442
O 0.933 0.076 0.117
O 0.652 0.425 0.037
O 0.187 0.529 0.923
O 0.268 0.869 0.605
O 0.767 0.636 0.213
O 0.813 0.586 0.681
O 0.984 0.187 0.430
O 0.961 0.242 0.844
O 0.308 0.909 0.962
Na has 6 to 8 O at 2.29–2.82 Å (uncounted ones from 2.85); Hg has 4 O at 2.07–2.49 Å; H has 1 O at 0.97 Å; N has 3 O at 1.23–1.30 Å.
Volume 12.36 Å³/atom. Energy +2.6 meV/atom.
By those neighbours, the Na polyhedra share corners and edges with one another and form chains; the Hg polyhedra share corners with one another and form isolated groups; no two H share an anion; no two N share an anion. All the bonds between cations and anions together form a three-dimensional network.

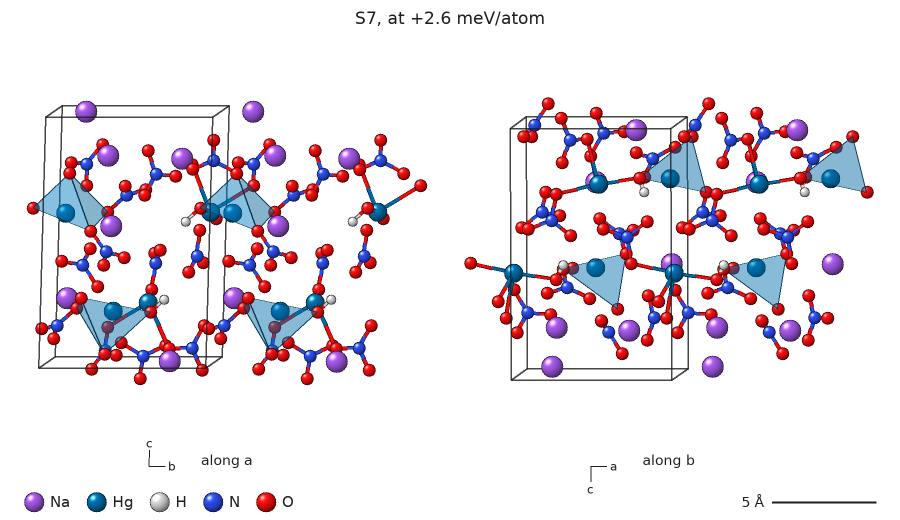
S7, at +2.6 meV/atom, seen along a (left) and along b (right), with its conventional cell outlined. Polyhedra are drawn round Hg where four to nine neighbours enclose it, and the bonds of Na are left out.

S8, with 62 atoms in the cell that was calculated:
P1; a 7.985, b 8.177, c 11.681, α 89.4, β 88.4, γ 89.3
Na 0.827 0.863 0.993
Na 0.604 0.067 0.438
Na 0.674 0.350 0.188
Na 0.546 0.070 0.743
Na 0.953 0.545 0.436
Na 0.873 0.565 0.736
Hg 0.211 0.255 0.982
Hg 0.075 0.984 0.412
Hg 0.275 0.754 0.193
Hg 0.356 0.482 0.737
H 0.257 0.728 0.417
H 0.494 0.321 0.891
N 0.842 0.863 0.610
N 0.131 0.670 0.948
N 0.838 0.019 0.217
N 0.358 0.156 0.225
N 0.594 0.714 0.329
N 0.637 0.365 0.562
N 0.105 0.266 0.567
N 0.370 0.796 0.632
N 0.913 0.219 0.840
N 0.448 0.919 0.988
N 0.677 0.520 0.967
N 0.048 0.413 0.183
O 0.651 0.490 0.622
O 0.082 0.241 0.459
O 0.988 0.354 0.848
O 0.391 0.898 0.555
O 0.302 0.960 0.969
O 0.755 0.590 0.042
O 0.714 0.698 0.392
O 0.008 0.317 0.102
O 0.048 0.704 0.863
O 0.959 0.763 0.590
O 0.226 0.072 0.224
O 0.841 0.106 0.306
O 0.919 0.889 0.213
O 0.422 0.205 0.132
O 0.741 0.839 0.690
O 0.262 0.586 0.941
O 0.390 0.823 0.733
O 0.141 0.153 0.631
O 0.568 0.968 0.929
O 0.795 0.208 0.775
O 0.196 0.453 0.192
O 0.650 0.588 0.873
O 0.736 0.336 0.482
O 0.527 0.853 0.316
O 0.935 0.461 0.248
O 0.533 0.595 0.278
O 0.088 0.411 0.598
O 0.519 0.267 0.585
O 0.323 0.651 0.602
O 0.965 0.100 0.898
O 0.624 0.378 0.987
O 0.479 0.820 0.070
O 0.164 0.749 0.366
O 0.397 0.286 0.845
O 0.422 0.192 0.316
O 0.830 0.990 0.548
O 0.753 0.066 0.135
O 0.081 0.723 0.045
Na has 6 to 9 O at 2.29–2.83 Å (uncounted ones from 2.92); Hg has 2 to 6 O at 2.06–2.57 Å (uncounted ones from 2.59); H has 1 O at 0.97–1.00 Å; N has 3 O at 1.22–1.30 Å.
Volume 12.30 Å³/atom. Energy +2.7 meV/atom.
By those neighbours, the Na polyhedra share corners and edges with one another and form sheets; the Hg polyhedra share corners with one another and form isolated groups; no two H share an anion; no two N share an anion. All the bonds between cations and anions together form a three-dimensional network.

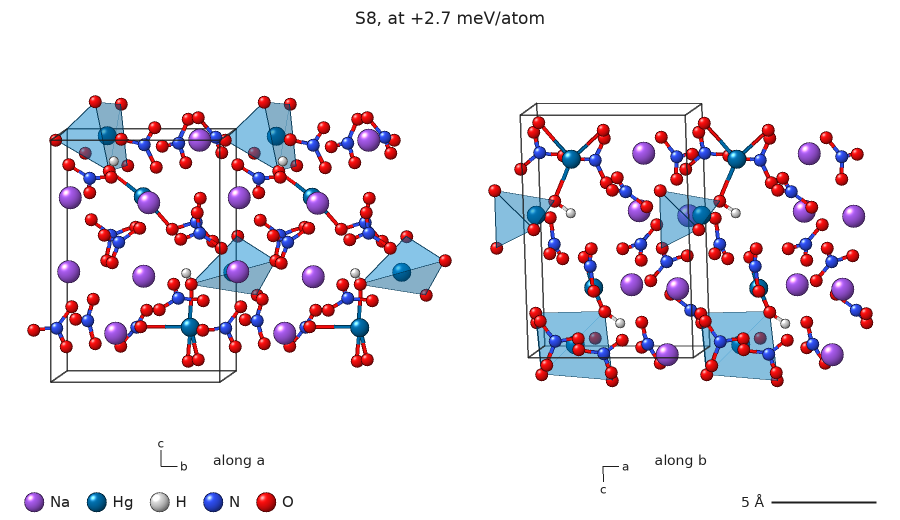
S8, at +2.7 meV/atom, seen along a (left) and along b (right), with its conventional cell outlined. Polyhedra are drawn round Hg where four to nine neighbours enclose it, and the bonds of Na are left out.

S9, with 62 atoms in the cell that was calculated:
P1; a 7.978, b 8.064, c 11.886, α 91.2, β 90.9, γ 90.5
Na 0.601 0.950 0.561
Na 0.665 0.659 0.815
Na 0.537 0.950 0.262
Na 0.936 0.445 0.569
Na 0.288 0.272 0.796
Na 0.885 0.430 0.262
Hg 0.224 0.749 0.016
Hg 0.097 0.017 0.577
Hg 0.812 0.140 0.012
Hg 0.408 0.513 0.240
H 0.231 0.287 0.573
H 0.241 0.773 0.235
N 0.844 0.132 0.377
N 0.114 0.328 0.036
N 0.823 0.997 0.783
N 0.348 0.857 0.782
N 0.583 0.295 0.663
N 0.636 0.642 0.434
N 0.093 0.728 0.433
N 0.388 0.234 0.388
N 0.899 0.781 0.155
N 0.444 0.088 0.022
N 0.653 0.476 0.032
N 0.045 0.591 0.816
O 0.658 0.518 0.369
O 0.076 0.764 0.539
O 0.973 0.645 0.149
O 0.406 0.091 0.421
O 0.301 0.050 0.050
O 0.745 0.418 0.957
O 0.690 0.297 0.589
O 0.011 0.675 0.906
O 0.018 0.281 0.114
O 0.964 0.229 0.399
O 0.215 0.937 0.787
O 0.818 0.899 0.700
O 0.877 0.139 0.778
O 0.415 0.805 0.873
O 0.749 0.160 0.295
O 0.236 0.418 0.059
O 0.403 0.255 0.280
O 0.130 0.838 0.368
O 0.568 0.031 0.078
O 0.770 0.795 0.209
O 0.191 0.553 0.797
O 0.641 0.399 0.124
O 0.730 0.669 0.516
O 0.509 0.161 0.684
O 0.926 0.553 0.753
O 0.544 0.423 0.717
O 0.069 0.582 0.405
O 0.516 0.738 0.413
O 0.357 0.354 0.449
O 0.964 0.903 0.105
O 0.576 0.606 0.018
O 0.472 0.178 0.942
O 0.142 0.254 0.623
O 0.334 0.744 0.186
O 0.417 0.824 0.693
O 0.820 0.008 0.436
O 0.768 0.942 0.876
O 0.081 0.280 0.939
Na has 6 to 8 O at 2.30–2.80 Å (uncounted ones from 2.83); Hg has 2 to 6 O at 2.00–2.59 Å (uncounted ones from 2.50); H has 1 O at 0.97–0.98 Å; N has 3 O at 1.22–1.30 Å.
Volume 12.33 Å³/atom. Energy +2.8 meV/atom.
By those neighbours, the Na polyhedra share corners and edges with one another and form sheets; the Hg polyhedra share corners with one another and form isolated groups; no two H share an anion; no two N share an anion. All the bonds between cations and anions together form a three-dimensional network.

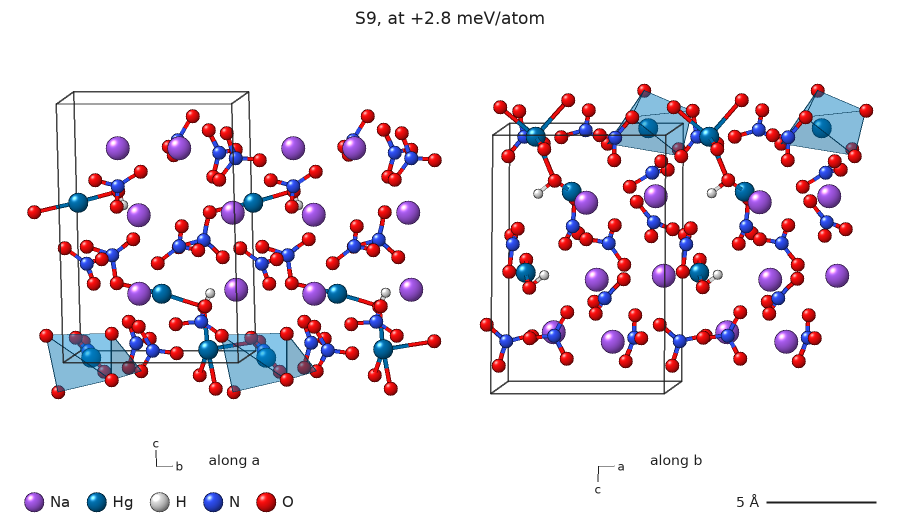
S9, at +2.8 meV/atom, seen along a (left) and along b (right), with its conventional cell outlined. Polyhedra are drawn round Hg where four to nine neighbours enclose it, and the bonds of Na are left out.

S10, with 62 atoms in the cell that was calculated:
P1; a 7.939, b 8.096, c 11.941, α 90.0, β 88.5, γ 88.4
Na 0.603 0.049 0.436
Na 0.665 0.343 0.196
Na 0.548 0.067 0.740
Na 0.936 0.551 0.432
Na 0.270 0.751 0.200
Na 0.865 0.559 0.732
Hg 0.219 0.264 0.983
Hg 0.101 0.970 0.427
Hg 0.819 0.862 0.998
Hg 0.349 0.478 0.731
H 0.238 0.698 0.435
H 0.498 0.327 0.884
N 0.835 0.863 0.620
N 0.130 0.686 0.929
N 0.842 0.004 0.221
N 0.358 0.154 0.221
N 0.584 0.714 0.330
N 0.630 0.359 0.560
N 0.102 0.260 0.567
N 0.375 0.793 0.636
N 0.920 0.223 0.840
N 0.461 0.923 0.980
N 0.685 0.518 0.976
N 0.044 0.412 0.178
O 0.647 0.481 0.622
O 0.079 0.224 0.463
O 0.995 0.359 0.845
O 0.402 0.899 0.564
O 0.322 0.970 0.947
O 0.755 0.583 0.058
O 0.698 0.714 0.400
O 0.008 0.311 0.098
O 0.054 0.711 0.841
O 0.950 0.759 0.595
O 0.230 0.069 0.222
O 0.843 0.084 0.311
O 0.923 0.872 0.209
O 0.419 0.206 0.129
O 0.737 0.836 0.700
O 0.262 0.602 0.932
O 0.393 0.814 0.736
O 0.143 0.153 0.634
O 0.593 0.974 0.925
O 0.797 0.212 0.779
O 0.185 0.472 0.178
O 0.670 0.596 0.887
O 0.726 0.331 0.479
O 0.508 0.849 0.308
O 0.934 0.441 0.250
O 0.540 0.585 0.284
O 0.080 0.408 0.592
O 0.511 0.261 0.581
O 0.323 0.650 0.601
O 0.976 0.103 0.896
O 0.632 0.375 0.987
O 0.481 0.831 0.061
O 0.153 0.734 0.383
O 0.398 0.292 0.843
O 0.428 0.192 0.308
O 0.819 0.993 0.564
O 0.757 0.061 0.142
O 0.071 0.748 0.021
Na has 6 to 8 O at 2.30–2.87 Å (uncounted ones from 2.88); Hg has 2 to 6 O at 2.01–2.60 Å (uncounted ones from 2.63); H has 1 O at 0.97–0.99 Å; N has 3 O at 1.22–1.31 Å.
Volume 12.37 Å³/atom. Energy +3.2 meV/atom.
By those neighbours, the Na polyhedra share corners and edges with one another and form sheets; the Hg polyhedra share corners with one another and form isolated groups; no two H share an anion; no two N share an anion. All the bonds between cations and anions together form a three-dimensional network.

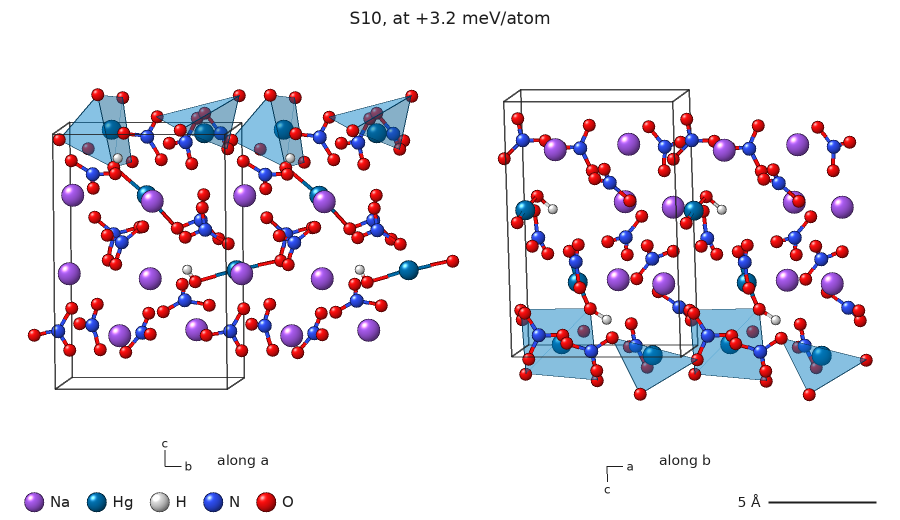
S10, at +3.2 meV/atom, seen along a (left) and along b (right), with its conventional cell outlined. Polyhedra are drawn round Hg where four to nine neighbours enclose it, and the bonds of Na are left out.

S11, with 62 atoms in the cell that was calculated:
P1; a 7.923, b 8.078, c 12.000, α 91.1, β 91.2, γ 91.0
Na 0.589 0.949 0.566
Na 0.654 0.659 0.808
Na 0.522 0.957 0.268
Na 0.932 0.452 0.572
Na 0.268 0.254 0.807
Na 0.878 0.439 0.272
Hg 0.208 0.747 0.025
Hg 0.092 0.021 0.579
Hg 0.817 0.135 0.003
Hg 0.389 0.510 0.247
H 0.230 0.293 0.586
H 0.498 0.707 0.114
N 0.831 0.140 0.385
N 0.125 0.320 0.059
N 0.824 0.993 0.781
N 0.348 0.853 0.790
N 0.575 0.292 0.676
N 0.625 0.645 0.437
N 0.095 0.732 0.435
N 0.381 0.241 0.401
N 0.907 0.789 0.164
N 0.458 0.087 0.031
N 0.682 0.488 0.030
N 0.037 0.593 0.826
O 0.651 0.522 0.375
O 0.075 0.768 0.540
O 0.979 0.651 0.158
O 0.402 0.098 0.431
O 0.320 0.048 0.070
O 0.756 0.415 0.953
O 0.688 0.299 0.606
O 0.999 0.688 0.909
O 0.050 0.300 0.147
O 0.953 0.236 0.407
O 0.218 0.937 0.789
O 0.824 0.911 0.691
O 0.895 0.130 0.791
O 0.409 0.802 0.881
O 0.732 0.171 0.306
O 0.255 0.407 0.054
O 0.378 0.262 0.293
O 0.135 0.840 0.370
O 0.592 0.041 0.086
O 0.782 0.808 0.221
O 0.180 0.538 0.820
O 0.659 0.419 0.121
O 0.715 0.673 0.521
O 0.501 0.155 0.692
O 0.924 0.563 0.756
O 0.529 0.417 0.729
O 0.072 0.584 0.408
O 0.503 0.738 0.414
O 0.361 0.360 0.463
O 0.969 0.907 0.109
O 0.631 0.631 0.013
O 0.475 0.166 0.946
O 0.136 0.256 0.630
O 0.396 0.726 0.158
O 0.420 0.814 0.703
O 0.809 0.013 0.441
O 0.748 0.933 0.863
O 0.070 0.248 0.970
Na has 6 or 7 O at 2.30–2.77 Å (uncounted ones from 2.82); Hg has 2 to 6 O at 2.01–2.63 Å (uncounted ones from 2.55); H has 1 O at 0.97–0.99 Å; N has 3 O at 1.22–1.31 Å.
Volume 12.38 Å³/atom. Energy +3.3 meV/atom.
By those neighbours, the Na polyhedra share corners and edges with one another and form sheets; the Hg polyhedra share corners with one another and form isolated groups; no two H share an anion; no two N share an anion. All the bonds between cations and anions together form a three-dimensional network.

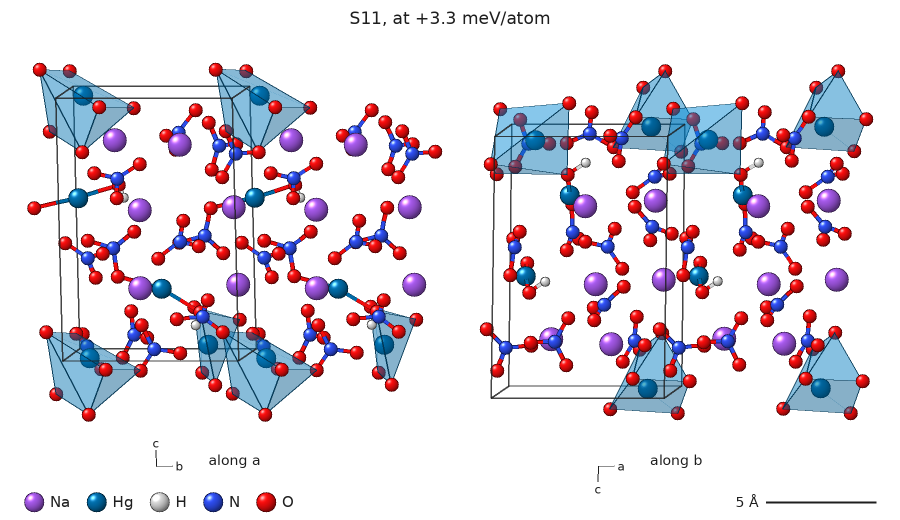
S11, at +3.3 meV/atom, seen along a (left) and along b (right), with its conventional cell outlined. Polyhedra are drawn round Hg where four to nine neighbours enclose it, and the bonds of Na are left out.

S12, with 62 atoms in the cell that was calculated:
P1; a 7.956, b 8.101, c 11.898, α 90.5, β 91.2, γ 90.8
Na 0.245 0.224 0.007
Na 0.063 0.601 0.566
Na 0.359 0.672 0.815
Na 0.049 0.538 0.260
Na 0.556 0.936 0.566
Na 0.556 0.883 0.263
Hg 0.000 0.087 0.588
Hg 0.860 0.820 0.009
Hg 0.743 0.265 0.800
Hg 0.478 0.389 0.245
H 0.726 0.234 0.578
H 0.209 0.248 0.237
N 0.865 0.845 0.389
N 0.660 0.128 0.044
N 0.018 0.824 0.790
N 0.148 0.340 0.769
N 0.711 0.578 0.670
N 0.358 0.640 0.440
N 0.273 0.086 0.433
N 0.766 0.390 0.393
N 0.196 0.909 0.138
N 0.905 0.443 0.009
N 0.524 0.658 0.038
N 0.425 0.033 0.812
O 0.479 0.663 0.376
O 0.254 0.068 0.540
O 0.334 0.982 0.141
O 0.913 0.409 0.425
O 0.953 0.304 0.030
O 0.593 0.745 0.962
O 0.706 0.697 0.605
O 0.336 0.999 0.893
O 0.691 0.051 0.132
O 0.765 0.960 0.408
O 0.063 0.209 0.786
O 0.104 0.827 0.703
O 0.882 0.896 0.794
O 0.205 0.419 0.851
O 0.839 0.753 0.306
O 0.575 0.255 0.043
O 0.735 0.407 0.287
O 0.152 0.123 0.373
O 0.943 0.562 0.074
O 0.171 0.780 0.189
O 0.458 0.183 0.790
O 0.593 0.651 0.133
O 0.341 0.729 0.524
O 0.848 0.501 0.682
O 0.481 0.922 0.751
O 0.585 0.529 0.722
O 0.416 0.065 0.399
O 0.255 0.525 0.420
O 0.650 0.355 0.456
O 0.078 0.975 0.079
O 0.391 0.585 0.014
O 0.816 0.474 0.923
O 0.758 0.146 0.630
O 0.242 0.342 0.192
O 0.175 0.384 0.672
O 0.990 0.825 0.452
O 0.072 0.747 0.874
O 0.720 0.074 0.953
Na has 7 or 8 O at 2.29–2.81 Å; Hg has 2 to 7 O at 2.00–2.66 Å (uncounted ones from 2.59); H has 1 O at 0.97 Å; N has 3 O at 1.22–1.30 Å.
Volume 12.37 Å³/atom. Energy +3.5 meV/atom.
By those neighbours, the Na polyhedra share corners and edges with one another and form a three-dimensional network; the Hg polyhedra share corners with one another and form isolated groups; no two H share an anion; no two N share an anion. All the bonds between cations and anions together form a three-dimensional network.

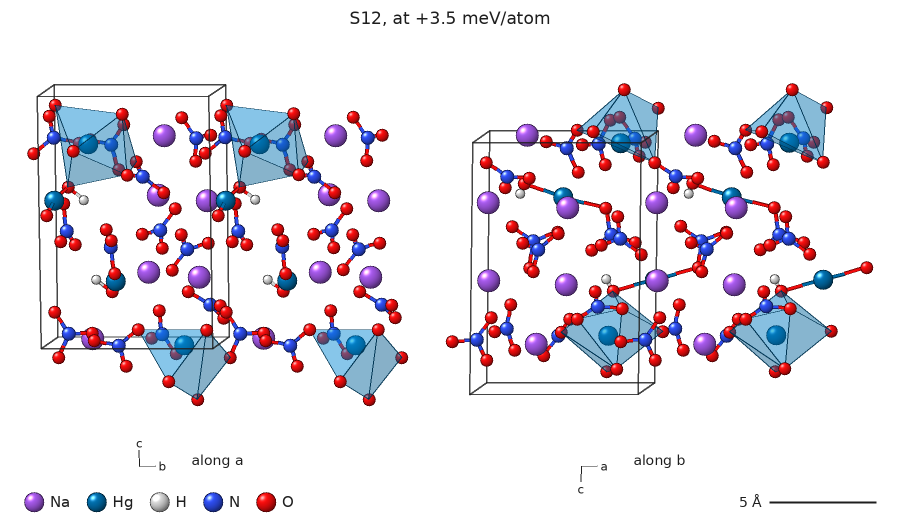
S12, at +3.5 meV/atom, seen along a (left) and along b (right), with its conventional cell outlined. Polyhedra are drawn round Hg where four to nine neighbours enclose it, and the bonds of Na are left out.

S13, with 62 atoms in the cell that was calculated:
P1; a 7.881, b 8.138, c 11.882, α 91.4, β 90.7, γ 90.4
Na 0.828 0.778 0.973
Na 0.198 0.160 0.992
Na 0.488 0.957 0.738
Na 0.409 0.933 0.445
Na 0.040 0.460 0.455
Na 0.129 0.453 0.746
Hg 0.910 0.011 0.434
Hg 0.334 0.640 0.201
Hg 0.736 0.248 0.204
Hg 0.629 0.510 0.759
H 0.022 0.208 0.302
H 0.522 0.723 0.878
N 0.166 0.149 0.617
N 0.881 0.355 0.973
N 0.203 0.984 0.212
N 0.645 0.827 0.216
N 0.427 0.289 0.342
N 0.368 0.640 0.562
N 0.900 0.744 0.591
N 0.641 0.234 0.602
N 0.120 0.805 0.845
N 0.576 0.089 0.997
N 0.337 0.497 0.977
N 0.967 0.585 0.211
O 0.349 0.516 0.621
O 0.895 0.766 0.482
O 0.044 0.671 0.860
O 0.621 0.087 0.573
O 0.725 0.052 0.982
O 0.295 0.429 0.068
O 0.302 0.310 0.400
O 0.996 0.665 0.126
O 0.959 0.329 0.885
O 0.040 0.242 0.600
O 0.543 0.786 0.294
O 0.178 0.915 0.304
O 0.156 0.127 0.196
O 0.768 0.917 0.240
O 0.268 0.182 0.694
O 0.744 0.430 0.974
O 0.634 0.264 0.710
O 0.885 0.859 0.656
O 0.462 0.056 0.927
O 0.235 0.810 0.774
O 0.822 0.547 0.241
O 0.343 0.412 0.889
O 0.264 0.671 0.485
O 0.498 0.151 0.335
O 0.092 0.538 0.272
O 0.493 0.405 0.288
O 0.920 0.599 0.618
O 0.493 0.735 0.580
O 0.668 0.345 0.538
O 0.076 0.929 0.900
O 0.371 0.646 0.981
O 0.531 0.167 0.087
O 0.918 0.225 0.345
O 0.621 0.735 0.830
O 0.617 0.774 0.119
O 0.184 0.024 0.554
O 0.276 0.908 0.134
O 0.943 0.302 0.064
Na has 6 to 8 O at 2.32–2.76 Å (uncounted ones from 2.85); Hg has 2 to 7 O at 2.00–2.68 Å (uncounted ones from 2.57); H has 1 O at 0.97–0.98 Å; N has 3 O at 1.21–1.31 Å.
Volume 12.29 Å³/atom. Energy +3.6 meV/atom.
By those neighbours, the Na polyhedra share corners and edges with one another and form sheets; the Hg polyhedra share corners with one another and form isolated groups; no two H share an anion; no two N share an anion. All the bonds between cations and anions together form a three-dimensional network.

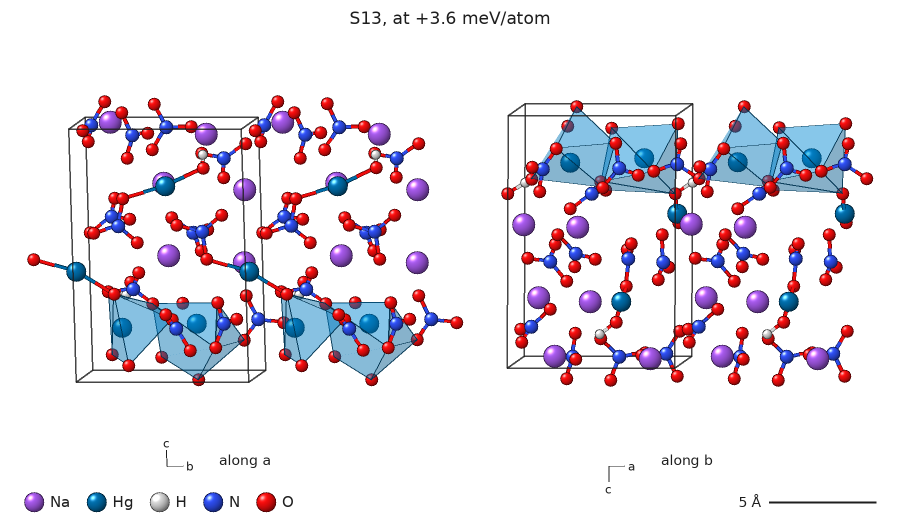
S13, at +3.6 meV/atom, seen along a (left) and along b (right), with its conventional cell outlined. Polyhedra are drawn round Hg where four to nine neighbours enclose it, and the bonds of Na are left out.

S14, with 62 atoms in the cell that was calculated:
P1; a 7.877, b 8.062, c 12.094, α 92.6, β 93.0, γ 92.0
Na 0.596 0.942 0.564
Na 0.663 0.661 0.804
Na 0.935 0.452 0.569
Na 0.268 0.250 0.798
Na 0.858 0.444 0.264
Na 0.332 0.517 0.281
Hg 0.232 0.738 0.028
Hg 0.103 0.021 0.574
Hg 0.829 0.147 0.997
Hg 0.522 0.941 0.255
H 0.235 0.295 0.571
H 0.515 0.687 0.121
N 0.825 0.126 0.374
N 0.135 0.325 0.082
N 0.848 0.001 0.775
N 0.361 0.851 0.778
N 0.583 0.287 0.665
N 0.617 0.630 0.431
N 0.101 0.728 0.431
N 0.386 0.209 0.380
N 0.920 0.773 0.166
N 0.464 0.090 0.018
N 0.693 0.484 0.012
N 0.055 0.598 0.828
O 0.628 0.509 0.365
O 0.078 0.766 0.535
O 0.002 0.641 0.154
O 0.429 0.072 0.420
O 0.328 0.048 0.057
O 0.755 0.422 0.927
O 0.700 0.281 0.600
O 0.023 0.704 0.909
O 0.056 0.289 0.164
O 0.935 0.237 0.399
O 0.232 0.937 0.775
O 0.843 0.919 0.684
O 0.932 0.133 0.790
O 0.422 0.809 0.870
O 0.728 0.144 0.287
O 0.267 0.412 0.089
O 0.385 0.221 0.278
O 0.139 0.835 0.368
O 0.602 0.037 0.066
O 0.798 0.771 0.227
O 0.191 0.529 0.831
O 0.688 0.404 0.098
O 0.724 0.660 0.509
O 0.505 0.155 0.687
O 0.944 0.576 0.754
O 0.538 0.421 0.708
O 0.082 0.578 0.403
O 0.494 0.726 0.418
O 0.347 0.326 0.442
O 0.967 0.899 0.118
O 0.637 0.627 0.009
O 0.477 0.176 0.938
O 0.145 0.262 0.618
O 0.418 0.728 0.160
O 0.429 0.805 0.692
O 0.807 0.002 0.428
O 0.764 0.945 0.852
O 0.078 0.269 0.985
Na has 6 to 8 O at 2.30–2.84 Å (uncounted ones from 2.80); Hg has 2 to 5 O at 2.00–2.55 Å (uncounted ones from 2.55); H has 1 O at 0.97–0.98 Å; N has 3 O at 1.22–1.30 Å.
Volume 12.35 Å³/atom. Energy +3.6 meV/atom.
By those neighbours, the Na polyhedra share corners and edges with one another and form sheets; the Hg polyhedra share corners with one another and form isolated groups; no two H share an anion; no two N share an anion. All the bonds between cations and anions together form a three-dimensional network.

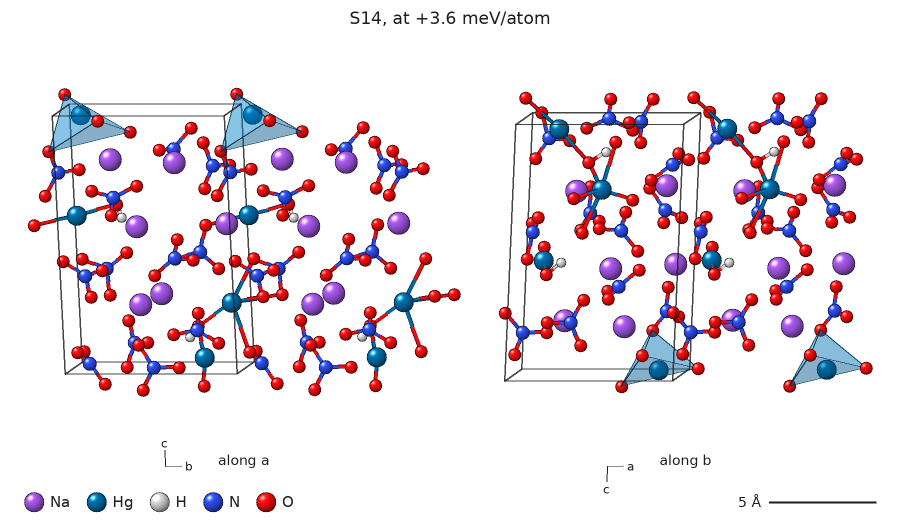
S14, at +3.6 meV/atom, seen along a (left) and along b (right), with its conventional cell outlined. Polyhedra are drawn round Hg where four to nine neighbours enclose it, and the bonds of Na are left out.

S15, with 62 atoms in the cell that was calculated:
P1; a 7.887, b 8.150, c 11.937, α 93.3, β 92.5, γ 91.1
Na 0.925 0.443 0.572
Na 0.584 0.937 0.568
Na 0.650 0.663 0.810
Na 0.272 0.260 0.803
Na 0.848 0.429 0.267
Na 0.329 0.515 0.286
Hg 0.208 0.734 0.033
Hg 0.086 0.010 0.583
Hg 0.497 0.935 0.263
Hg 0.808 0.139 0.012
H 0.490 0.683 0.121
H 0.219 0.278 0.578
N 0.814 0.123 0.379
N 0.111 0.325 0.062
N 0.825 0.995 0.786
N 0.342 0.856 0.785
N 0.573 0.288 0.673
N 0.608 0.626 0.437
N 0.087 0.719 0.437
N 0.370 0.208 0.388
N 0.889 0.766 0.173
N 0.433 0.084 0.029
N 0.667 0.474 0.024
N 0.039 0.595 0.827
O 0.618 0.501 0.373
O 0.061 0.758 0.542
O 0.970 0.636 0.159
O 0.412 0.068 0.424
O 0.292 0.046 0.062
O 0.746 0.402 0.947
O 0.685 0.290 0.603
O 0.003 0.690 0.914
O 0.003 0.269 0.129
O 0.928 0.228 0.401
O 0.211 0.940 0.786
O 0.815 0.899 0.700
O 0.892 0.132 0.787
O 0.409 0.814 0.876
O 0.715 0.140 0.294
O 0.230 0.413 0.101
O 0.363 0.223 0.285
O 0.126 0.824 0.374
O 0.566 0.029 0.081
O 0.765 0.766 0.234
O 0.184 0.545 0.819
O 0.643 0.406 0.113
O 0.714 0.659 0.515
O 0.503 0.153 0.693
O 0.923 0.563 0.758
O 0.525 0.416 0.723
O 0.071 0.570 0.409
O 0.484 0.721 0.423
O 0.338 0.323 0.455
O 0.938 0.892 0.127
O 0.611 0.614 0.008
O 0.454 0.171 0.950
O 0.130 0.248 0.626
O 0.393 0.724 0.163
O 0.408 0.813 0.695
O 0.796 0.003 0.437
O 0.761 0.944 0.875
O 0.089 0.289 0.960
Na has 6 to 8 O at 2.31–2.85 Å (uncounted ones from 2.81); Hg has 2 or 5 O at 2.00–2.63 Å (uncounted ones from 2.60); H has 1 O at 0.97–0.98 Å; N has 3 O at 1.22–1.30 Å.
Volume 12.34 Å³/atom. Energy +3.7 meV/atom.
By those neighbours, the Na polyhedra share corners and edges with one another and form sheets; the Hg polyhedra share corners with one another and form isolated groups; no two H share an anion; no two N share an anion. All the bonds between cations and anions together form a three-dimensional network.

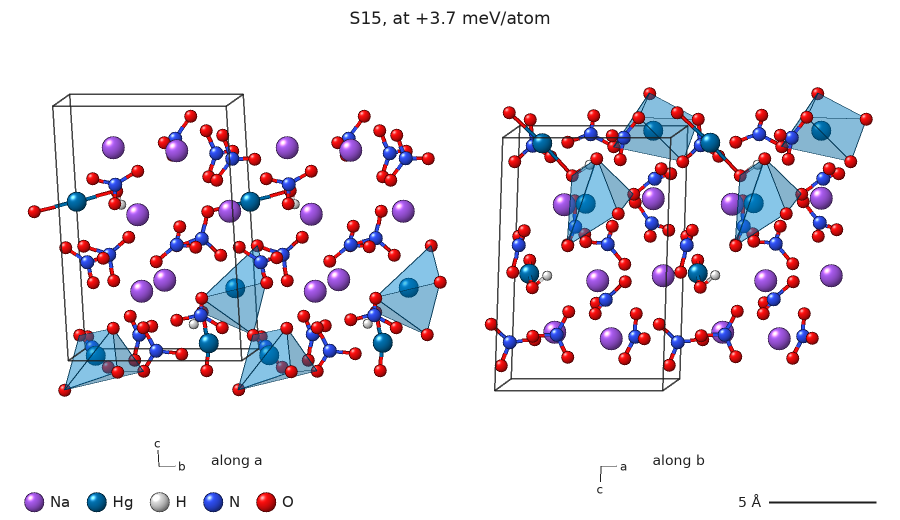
S15, at +3.7 meV/atom, seen along a (left) and along b (right), with its conventional cell outlined. Polyhedra are drawn round Hg where four to nine neighbours enclose it, and the bonds of Na are left out.

S16, with 62 atoms in the cell that was calculated:
P1; a 7.893, b 8.094, c 12.057, α 87.7, β 88.8, γ 89.3
Na 0.778 0.263 0.007
Na 0.177 0.833 0.993
Na 0.397 0.061 0.545
Na 0.083 0.582 0.555
Na 0.736 0.742 0.783
Na 0.129 0.554 0.245
Hg 0.885 0.989 0.536
Hg 0.350 0.356 0.805
Hg 0.459 0.062 0.221
Hg 0.621 0.482 0.240
H 0.026 0.830 0.683
H 0.747 0.198 0.264
N 0.177 0.874 0.358
N 0.874 0.654 0.034
N 0.209 0.015 0.786
N 0.661 0.183 0.745
N 0.452 0.730 0.644
N 0.368 0.378 0.431
N 0.898 0.315 0.445
N 0.633 0.778 0.369
N 0.111 0.217 0.154
N 0.558 0.919 0.000
N 0.373 0.493 0.033
N 0.991 0.427 0.795
O 0.491 0.281 0.416
O 0.917 0.332 0.544
O 0.015 0.334 0.128
O 0.607 0.928 0.389
O 0.690 0.984 0.030
O 0.294 0.557 0.953
O 0.333 0.732 0.578
O 0.009 0.343 0.881
O 0.956 0.692 0.117
O 0.059 0.775 0.379
O 0.793 0.104 0.754
O 0.254 0.079 0.874
O 0.209 0.100 0.697
O 0.593 0.241 0.836
O 0.276 0.844 0.277
O 0.746 0.562 0.046
O 0.621 0.741 0.266
O 0.853 0.170 0.411
O 0.426 0.924 0.065
O 0.229 0.246 0.222
O 0.854 0.473 0.759
O 0.372 0.567 0.123
O 0.355 0.507 0.371
O 0.533 0.861 0.656
O 0.126 0.471 0.738
O 0.495 0.602 0.697
O 0.917 0.425 0.373
O 0.261 0.345 0.506
O 0.668 0.675 0.440
O 0.095 0.078 0.118
O 0.449 0.359 0.024
O 0.545 0.848 0.913
O 0.932 0.796 0.638
O 0.669 0.236 0.207
O 0.589 0.212 0.657
O 0.195 0.999 0.412
O 0.165 0.868 0.791
O 0.919 0.707 0.940
Na has 6 to 8 O at 2.31–2.73 Å; Hg has 2 to 5 O at 1.98–2.56 Å (uncounted ones from 2.52); H has 1 O at 0.97–0.98 Å; N has 3 O at 1.21–1.31 Å.
Volume 12.41 Å³/atom. Energy +3.7 meV/atom.
By those neighbours, the Na polyhedra share corners with one another and form a three-dimensional network; the Hg polyhedra share corners with one another and form isolated groups; no two H share an anion; no two N share an anion. All the bonds between cations and anions together form a three-dimensional network.

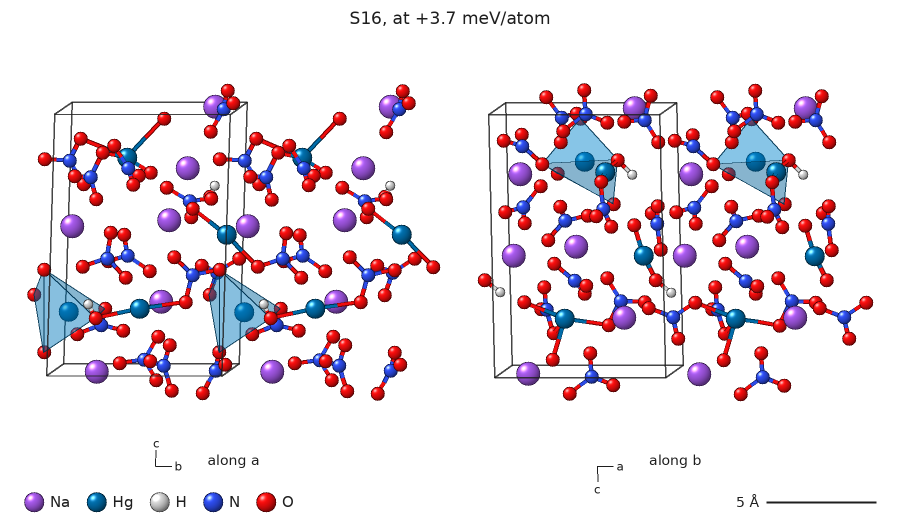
S16, at +3.7 meV/atom, seen along a (left) and along b (right), with its conventional cell outlined. Polyhedra are drawn round Hg where four to nine neighbours enclose it, and the bonds of Na are left out.

S46, with 62 atoms in the cell that was calculated:
P1; a 7.992, b 8.228, c 11.902, α 91.9, β 91.3, γ 91.5
Na 0.881 0.195 0.993
Na 0.065 0.389 0.450
Na 0.077 0.435 0.749
Na 0.545 0.054 0.433
Na 0.775 0.775 0.165
Na 0.561 0.134 0.744
Hg 0.262 0.773 0.967
Hg 0.971 0.903 0.430
Hg 0.357 0.334 0.202
Hg 0.506 0.656 0.734
H 0.701 0.764 0.404
H 0.345 0.504 0.882
N 0.857 0.164 0.624
N 0.680 0.856 0.915
N 0.026 0.159 0.220
N 0.163 0.626 0.239
N 0.674 0.426 0.304
N 0.378 0.366 0.574
N 0.261 0.897 0.577
N 0.808 0.620 0.621
N 0.229 0.089 0.841
N 0.941 0.549 0.997
N 0.535 0.309 0.992
N 0.392 0.936 0.171
O 0.510 0.363 0.632
O 0.226 0.923 0.472
O 0.357 0.002 0.852
O 0.916 0.602 0.550
O 0.974 0.698 0.983
O 0.588 0.245 0.079
O 0.572 0.306 0.322
O 0.279 0.964 0.095
O 0.688 0.901 0.816
O 0.743 0.065 0.591
O 0.074 0.747 0.241
O 0.085 0.159 0.318
O 0.904 0.075 0.189
O 0.221 0.574 0.147
O 0.845 0.241 0.715
O 0.614 0.720 0.934
O 0.829 0.585 0.720
O 0.151 0.863 0.641
O 0.001 0.442 0.935
O 0.243 0.209 0.780
O 0.476 0.814 0.162
O 0.618 0.308 0.906
O 0.343 0.259 0.501
O 0.818 0.423 0.340
O 0.406 0.035 0.251
O 0.618 0.541 0.250
O 0.413 0.909 0.603
O 0.278 0.480 0.590
O 0.667 0.679 0.591
O 0.099 0.053 0.889
O 0.394 0.375 0.995
O 0.847 0.512 0.074
O 0.738 0.861 0.367
O 0.305 0.595 0.838
O 0.200 0.554 0.327
O 0.983 0.185 0.564
O 0.095 0.251 0.149
O 0.735 0.945 0.994
Na has 6 to 8 O at 2.29–2.80 Å; Hg has 2 to 7 O at 2.00–2.66 Å (uncounted ones from 2.54); H has 1 O at 0.97–0.98 Å; N has 3 O at 1.22–1.30 Å.
Volume 12.61 Å³/atom. Energy +6.1 meV/atom.
By those neighbours, the Na polyhedra share corners and edges with one another and form a three-dimensional network; the Hg polyhedra share corners with one another and form isolated groups; no two H share an anion; no two N share an anion. All the bonds between cations and anions together form a three-dimensional network.

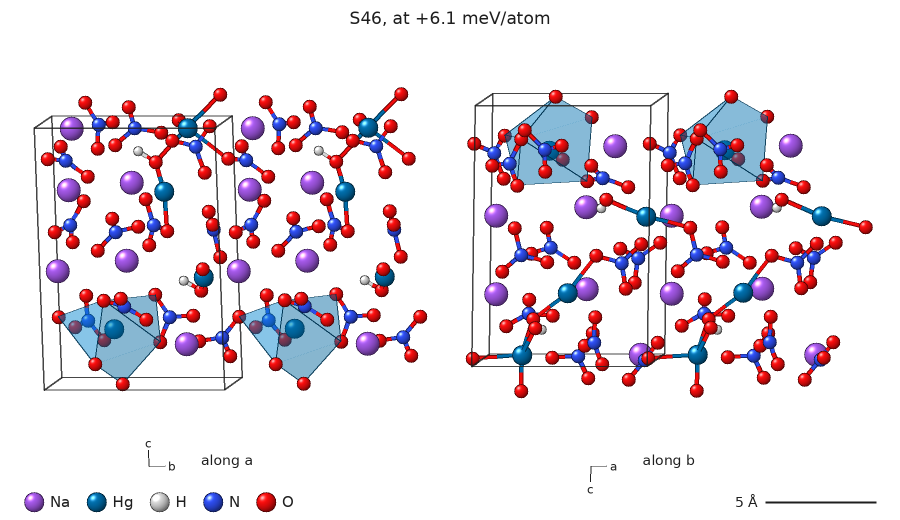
S46, at +6.1 meV/atom, seen along a (left) and along b (right), with its conventional cell outlined. Polyhedra are drawn round Hg where four to nine neighbours enclose it, and the bonds of Na are left out.

The lowest state's formation energy from the elements is -0.630 eV per atom. It lies at +13.7 meV/atom against the lowest mixture of the competing phases that were tried. At 0 K in this potential, Na3Hg2HN6O19 is unstable against decomposition into NaNO3, HgHNO4 and HgN2O6. In this potential, at 100 and 200 K Na3Hg2HN6O19 is unstable, and would split into HgHNO4, HgN2O6 and NaNO3; at 300 K it is unstable, and would split into Hg3N2O8, HgHNO4, NaNO3, N2 gas and O2 gas; at 450 and 600 K it is unstable, and would split into HgO, NaNO3, H2O gas, N2 gas and O2 gas; at 750 K it is unstable, and would split into NaNO3, H2O gas, Hg gas, N2 gas and O2 gas; at 900 K it is unstable, and would split into Na2HgO2, NaOH, Hg gas, N2 gas and O2 gas.
